# The search for the structures of NaCr3Cl8O

The nominal charges in NaCr3Cl8O are Na +1, Cr +3, Cl -1 and O -2. A search relaxed 41278 starts, in cells of up to 52 atoms, and found 4013 distinct states, numbered from the lowest. These energies come from a learned interatomic potential, not from DFT, and are for static structures at zero pressure. They are in meV per atom above the lowest state. A structure is given by its space group, its conventional cell in Å and degrees, and one atom of each site, with its Wyckoff position and fractional coordinates. Wave vectors and meshes refer to the primitive cell that was calculated, which isn't always the one printed. An atom's neighbours are those within 1.2 times the distance of its nearest, with each distance scaled by the two atoms' covalent radii, and any within the sum of those radii.

## The course of the search

Of the states, 24 lie within 5 meV/atom of the lowest, 71 within 10, 348 within 25, 1072 within 50 and 2721 within 100. After the first search, 3 more lineages each began from starts of their own, and then all were merged. Before the merger the first search ended at 0.0 meV/atom, and the others at +28.7, +17.7 and +30.2. No start reached the lowest state directly: it came from changing or reordering another, so a lower state may well exist. Within 50 meV/atom of it, starts reached 1069 states, 606 of them only once and 109 twice. By the Chao1 estimate about 1666 more in that range were missed.

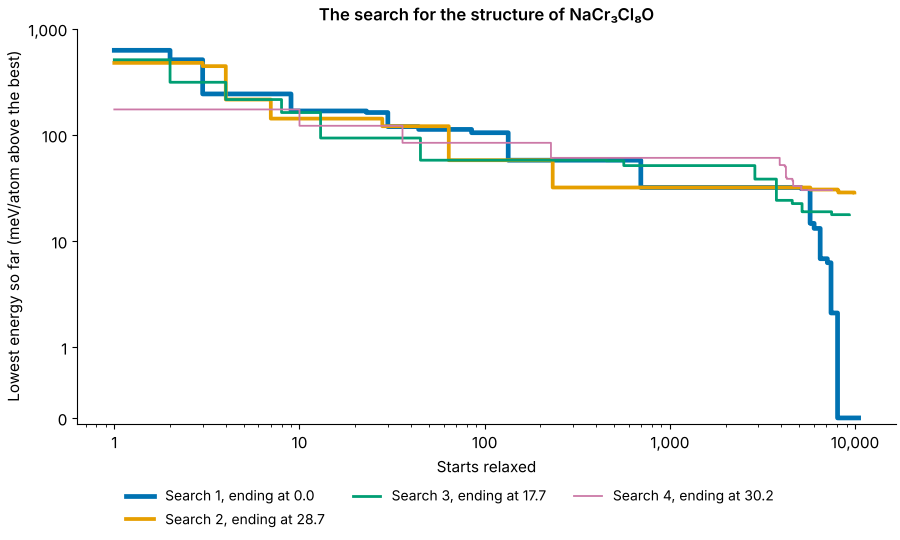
The lowest energy against the number of starts in 4 independent searches, which ended at 0.0, 28.7, 17.7 and 30.2 meV/atom above the lowest state. They were then merged, and 3,960 more starts, not shown, found nothing lower. The energy axis is linear up to 1 meV/atom and logarithmic above.

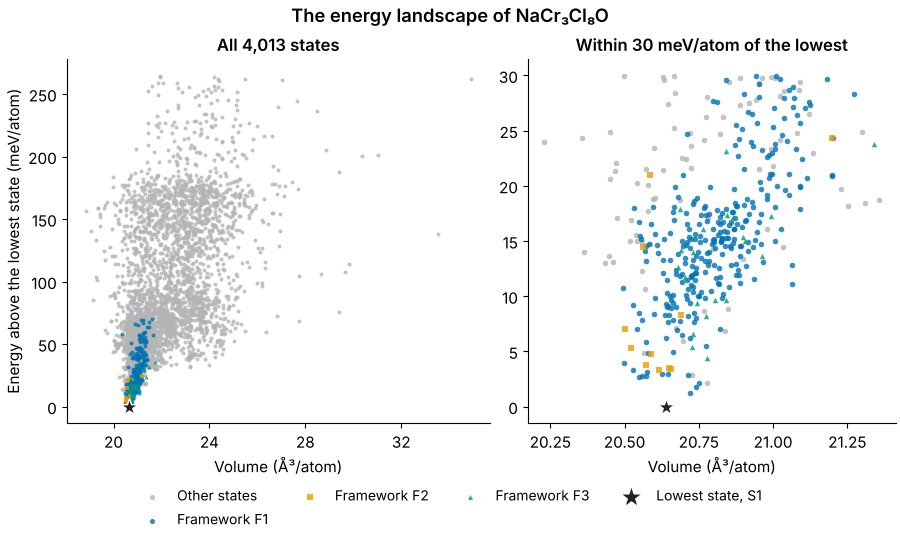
The energy and volume of the 4,013 states that the search relaxed fully, of which 401 lie within 30 meV/atom of the lowest. The lowest, S1, has space group P-1 and 20.64 Å³/atom. Only the lower starts were followed to the end, so high states are under-counted. A framework's colour marks any state that loosely matches its geometry, in a cell of any size.

## The low-lying structures

S1, with 26 atoms in the cell that was calculated:
P-1; a 5.991, b 5.998, c 15.311, α 101.2, β 91.6, γ 95.5
Na 2i 0.394 0.855 0.834
Cr 2i 0.020 0.457 0.387
Cr 2i 0.962 0.101 0.733
Cr 2i 0.981 0.215 0.936
Cl 2i 0.242 0.113 0.038
Cl 2i 0.206 0.895 0.637
Cl 2i 0.758 0.202 0.609
Cl 2i 0.193 0.440 0.725
Cl 2i 0.740 0.746 0.713
Cl 2i 0.779 0.624 0.492
Cl 2i 0.709 0.281 0.832
Cl 2i 0.208 0.562 0.944
O 2i 0.890 0.933 0.164
Na has 6 Cl/O at 2.22–3.03 Å; Cr has 6 Cl/O at 1.84–2.44 Å.
Volume 20.64 Å³/atom. Energy 0.0 meV/atom.
By those neighbours, no two Na share an anion; the Cr polyhedra share edges with one another and form sheets. All the bonds between cations and anions together form a three-dimensional network.

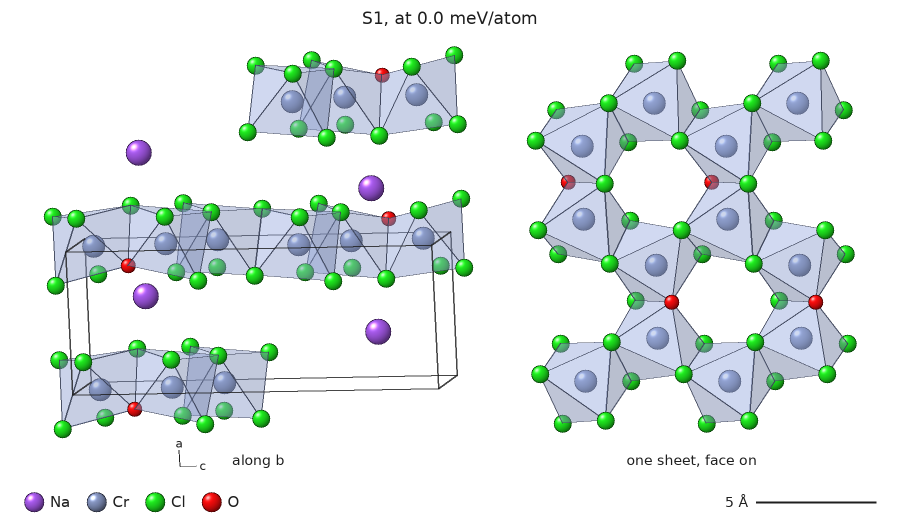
S1, at 0.0 meV/atom, seen along b (left) and as one sheet, face on (right), with its conventional cell outlined. Polyhedra are drawn round Cr, and the bonds of Na are left out.

S2, with 52 atoms in the cell that was calculated:
P-1; a 5.993, b 11.964, c 15.330, α 91.7, β 101.3, γ 90.3
Na 2i 0.639 0.550 0.166
Na 2i 0.273 0.952 0.835
Cr 2i 0.003 0.742 0.611
Cr 2i 0.351 0.763 0.266
Cr 2i 0.912 0.756 0.386
Cr 2i 0.239 0.756 0.064
Cr 2i 0.562 0.736 0.732
Cr 2i 0.673 0.743 0.935
Cl 2i 0.365 0.630 0.960
Cl 2i 0.582 0.643 0.364
Cl 2i 0.234 0.866 0.388
Cl 2i 0.036 0.647 0.276
Cl 2i 0.687 0.873 0.283
Cl 2i 0.815 0.860 0.504
Cl 2i 0.101 0.639 0.494
Cl 2i 0.146 0.889 0.166
Cl 2i 0.912 0.644 0.054
Cl 2i 0.549 0.868 0.039
Cl 2i 0.334 0.855 0.633
Cl 2i 0.682 0.632 0.610
Cl 2i 0.002 0.854 0.944
Cl 2i 0.764 0.609 0.832
Cl 2i 0.228 0.625 0.714
Cl 2i 0.881 0.850 0.722
O 2i 0.516 0.810 0.835
O 2i 0.397 0.690 0.163
Na has 5 Cl/O at 2.21–2.90 Å; Cr has 6 Cl/O at 1.84–2.44 Å.
Volume 20.72 Å³/atom. Energy +1.3 meV/atom.
By those neighbours, no two Na share an anion; the Cr polyhedra share edges with one another and form sheets. All the bonds between cations and anions together form a three-dimensional network.

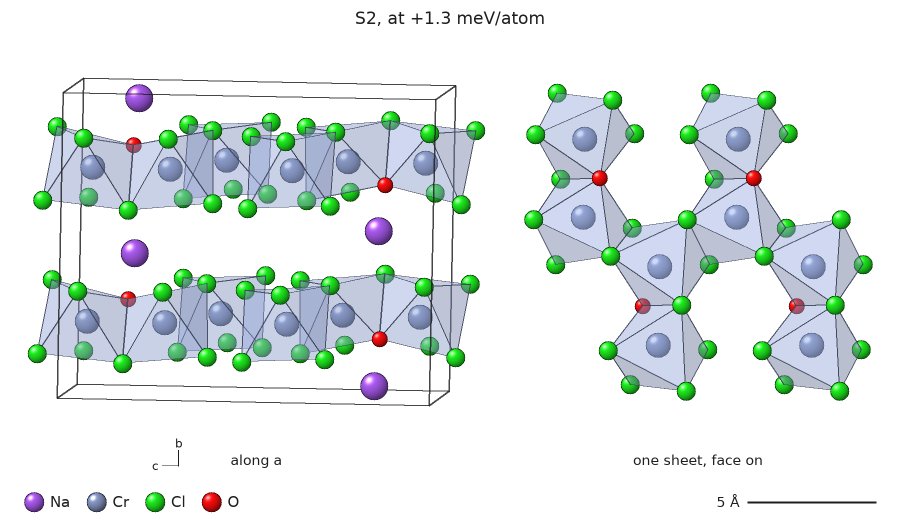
S2, at +1.3 meV/atom, seen along a (left) and as one sheet, face on (right), with its conventional cell outlined. Polyhedra are drawn round Cr, and the bonds of Na are left out.

S3, with 52 atoms in the cell that was calculated:
Cm; a 6.011, b 30.079, c 11.979, α 90.0, β 95.2, γ 90.0
Na 4b 0.844 0.168 0.214
Na 4b 0.842 0.168 0.713
Cr 4b 0.528 0.443 0.407
Cr 4b 0.530 0.117 0.417
Cr 4b 0.536 0.218 0.424
Cr 4b 0.526 0.443 0.907
Cr 4b 0.529 0.117 0.917
Cr 4b 0.534 0.218 0.924
Cl 4b 0.377 0.277 0.034
Cl 4b 0.364 0.057 0.017
Cl 4b 0.690 0.067 0.293
Cl 4b 0.872 0.108 0.027
Cl 4b 0.189 0.112 0.301
Cl 2a 0.141 0.000 0.291
Cl 2a 0.883 0.000 0.011
Cl 4b 0.399 0.166 0.049
Cl 4b 0.195 0.229 0.308
Cl 4b 0.378 0.277 0.534
Cl 4b 0.365 0.057 0.517
Cl 4b 0.689 0.067 0.793
Cl 4b 0.874 0.108 0.527
Cl 4b 0.188 0.112 0.801
Cl 2a 0.140 0.000 0.792
Cl 2a 0.884 0.000 0.511
Cl 4b 0.401 0.166 0.549
Cl 4b 0.193 0.229 0.808
O 4b 0.115 0.332 0.347
O 4b 0.113 0.332 0.847
Na has 5 Cl/O at 2.21–2.94 Å; Cr has 6 Cl/O at 1.83–2.45 Å.
Volume 20.74 Å³/atom. Energy +1.7 meV/atom.
By those neighbours, no two Na share an anion; the Cr polyhedra share edges with one another and form sheets. All the bonds between cations and anions together form a three-dimensional network.

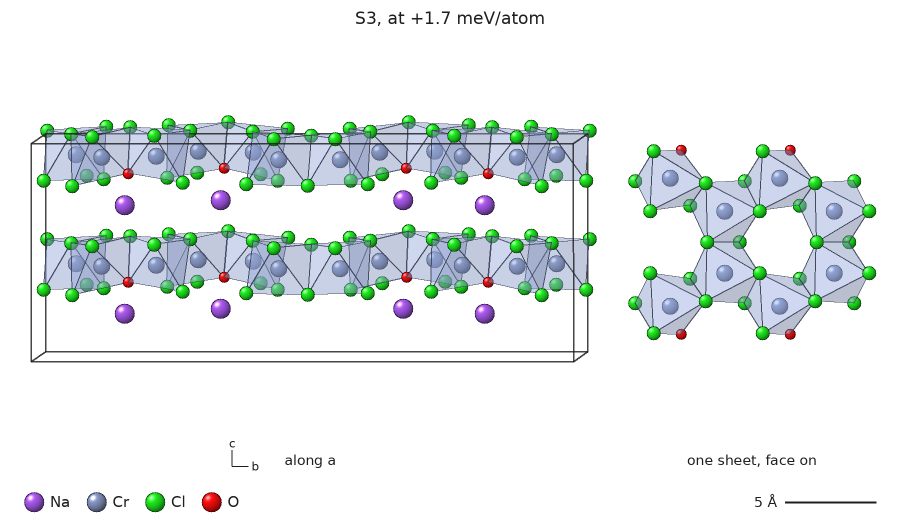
S3, at +1.7 meV/atom, seen along a (left) and as one sheet, face on (right), with its conventional cell outlined. Polyhedra are drawn round Cr, and the bonds of Na are left out.

S4, with 26 atoms in the cell that was calculated:
P-1; a 5.988, b 6.042, c 15.338, α 89.6, β 78.8, γ 83.1
Na 2i 0.069 0.586 0.165
Cr 2i 0.934 0.990 0.613
Cr 2i 0.625 0.017 0.267
Cr 2i 0.718 0.008 0.064
Cl 2i 0.978 0.764 0.960
Cl 2i 0.784 0.784 0.368
Cl 2i 0.360 0.226 0.387
Cl 2i 0.324 0.791 0.278
Cl 2i 0.914 0.240 0.282
Cl 2i 0.826 0.223 0.503
Cl 2i 0.489 0.269 0.166
Cl 2i 0.425 0.788 0.055
O 2i 0.208 0.129 0.836
Na has 6 Cl/O at 2.24–2.97 Å; Cr has 6 Cl/O at 1.84–2.43 Å.
Volume 20.78 Å³/atom. Energy +2.1 meV/atom.
By those neighbours, no two Na share an anion; the Cr polyhedra share edges with one another and form sheets. All the bonds between cations and anions together form a three-dimensional network.

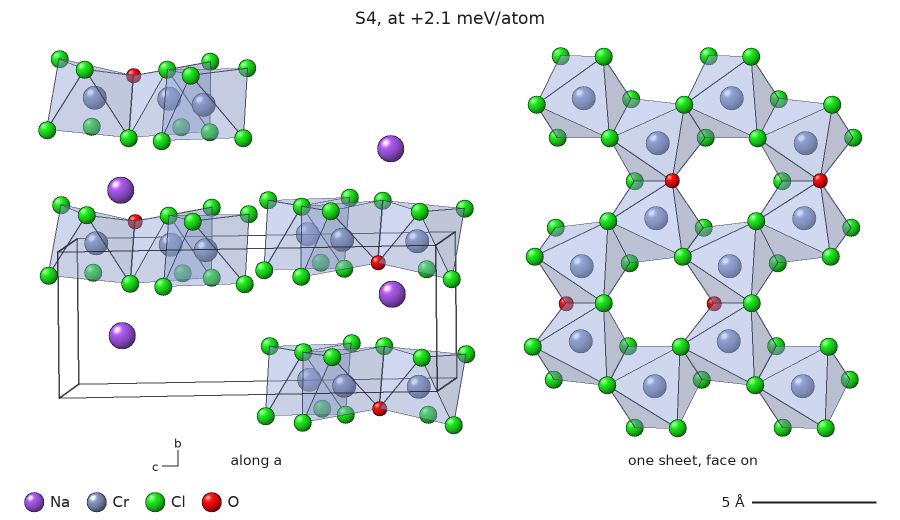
S4, at +2.1 meV/atom, seen along a (left) and as one sheet, face on (right), with its conventional cell outlined. Polyhedra are drawn round Cr, and the bonds of Na are left out.

S5, with 26 atoms in the cell that was calculated:
P-1; a 5.988, b 6.003, c 15.346, α 90.4, β 101.2, γ 94.2
Na 2i 0.555 0.907 0.835
Cr 2i 0.434 0.510 0.387
Cr 2i 0.126 0.480 0.733
Cr 2i 0.218 0.490 0.935
Cl 2i 0.466 0.736 0.040
Cl 2i 0.273 0.715 0.632
Cl 2i 0.871 0.272 0.612
Cl 2i 0.815 0.708 0.722
Cl 2i 0.426 0.258 0.717
Cl 2i 0.337 0.277 0.497
Cl 2i 0.002 0.228 0.834
Cl 2i 0.916 0.712 0.945
O 2i 0.714 0.373 0.164
Na has 5 Cl/O at 2.24–2.88 Å; Cr has 6 Cl/O at 1.84–2.44 Å.
Volume 20.75 Å³/atom. Energy +2.1 meV/atom.
By those neighbours, no two Na share an anion; the Cr polyhedra share edges with one another and form sheets. All the bonds between cations and anions together form a three-dimensional network.

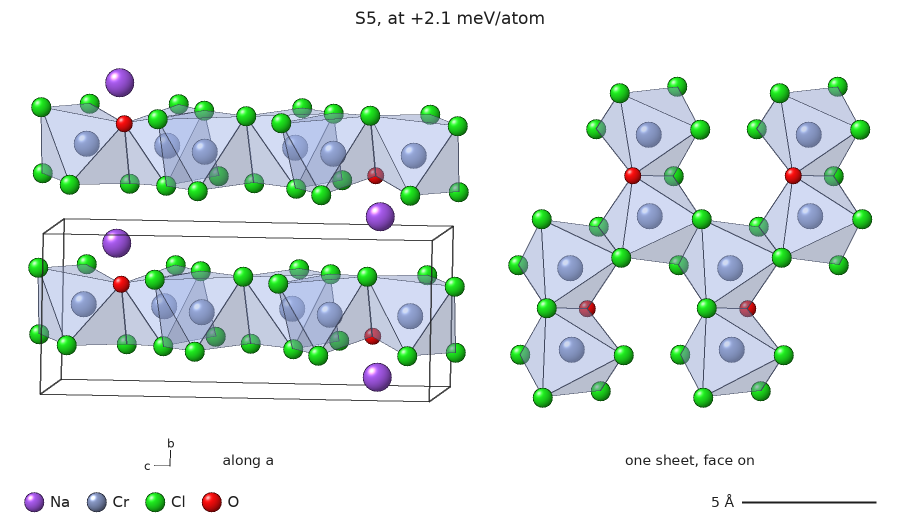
S5, at +2.1 meV/atom, seen along a (left) and as one sheet, face on (right), with its conventional cell outlined. Polyhedra are drawn round Cr, and the bonds of Na are left out.

S6, with 52 atoms in the cell that was calculated:
P-1; a 8.288, b 8.344, c 15.817, α 99.1, β 98.2, γ 90.7
Na 2i 0.019 0.605 0.880
Na 2i 0.345 0.929 0.215
Cr 2i 0.720 0.722 0.390
Cr 2i 0.566 0.564 0.723
Cr 2i 0.627 0.630 0.954
Cr 2i 0.205 0.209 0.387
Cr 2i 0.046 0.038 0.714
Cr 2i 0.122 0.116 0.946
Cl 2i 0.159 0.923 0.043
Cl 2i 0.352 0.586 0.163
Cl 2i 0.073 0.817 0.609
Cl 2i 0.517 0.744 0.626
Cl 2i 0.335 0.109 0.715
Cl 2i 0.288 0.509 0.718
Cl 2i 0.219 0.437 0.503
Cl 2i 0.287 0.061 0.498
Cl 2i 0.554 0.780 0.838
Cl 2i 0.121 0.889 0.829
Cl 2i 0.338 0.552 0.947
Cl 2i 0.437 0.668 0.381
Cl 2i 0.994 0.775 0.384
Cl 2i 0.597 0.853 0.057
Cl 2i 0.964 0.741 0.169
Cl 2i 0.158 0.396 0.286
O 2i 0.844 0.698 0.971
O 2i 0.170 0.027 0.302
Na has 5 Cl/O at 2.22–2.92 Å; Cr has 6 Cl/O at 1.84–2.46 Å.
Volume 20.55 Å³/atom. Energy +2.7 meV/atom.
By those neighbours, no two Na share an anion; the Cr polyhedra share edges with one another and form sheets. All the bonds between cations and anions together form a three-dimensional network.

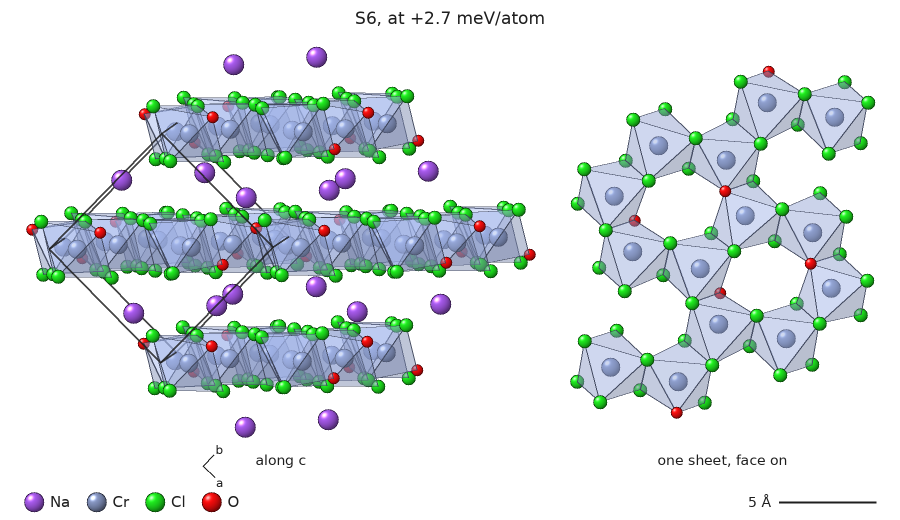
S6, at +2.7 meV/atom, seen along c (left) and as one sheet, face on (right), with its conventional cell outlined. Polyhedra are drawn round Cr, and the bonds of Na are left out.

S7, with 52 atoms in the cell that was calculated:
P-1; a 8.216, b 8.435, c 15.802, α 100.4, β 96.7, γ 90.8
Na 2i 0.523 0.105 0.875
Na 2i 0.850 0.431 0.209
Cr 2i 0.220 0.222 0.391
Cr 2i 0.066 0.063 0.723
Cr 2i 0.127 0.130 0.953
Cr 2i 0.705 0.709 0.386
Cr 2i 0.546 0.539 0.714
Cr 2i 0.623 0.617 0.946
Cl 2i 0.660 0.425 0.040
Cl 2i 0.852 0.085 0.166
Cl 2i 0.575 0.319 0.607
Cl 2i 0.015 0.243 0.629
Cl 2i 0.836 0.611 0.713
Cl 2i 0.785 0.008 0.720
Cl 2i 0.717 0.935 0.506
Cl 2i 0.787 0.562 0.495
Cl 2i 0.052 0.278 0.840
Cl 2i 0.622 0.391 0.827
Cl 2i 0.837 0.050 0.949
Cl 2i 0.937 0.166 0.384
Cl 2i 0.496 0.277 0.381
Cl 2i 0.095 0.352 0.059
Cl 2i 0.464 0.242 0.166
Cl 2i 0.657 0.894 0.288
O 2i 0.345 0.199 0.969
O 2i 0.671 0.527 0.299
Na has 5 Cl/O at 2.22–2.92 Å; Cr has 6 Cl/O at 1.84–2.46 Å.
Volume 20.56 Å³/atom. Energy +2.8 meV/atom.
By those neighbours, no two Na share an anion; the Cr polyhedra share edges with one another and form sheets. All the bonds between cations and anions together form a three-dimensional network.

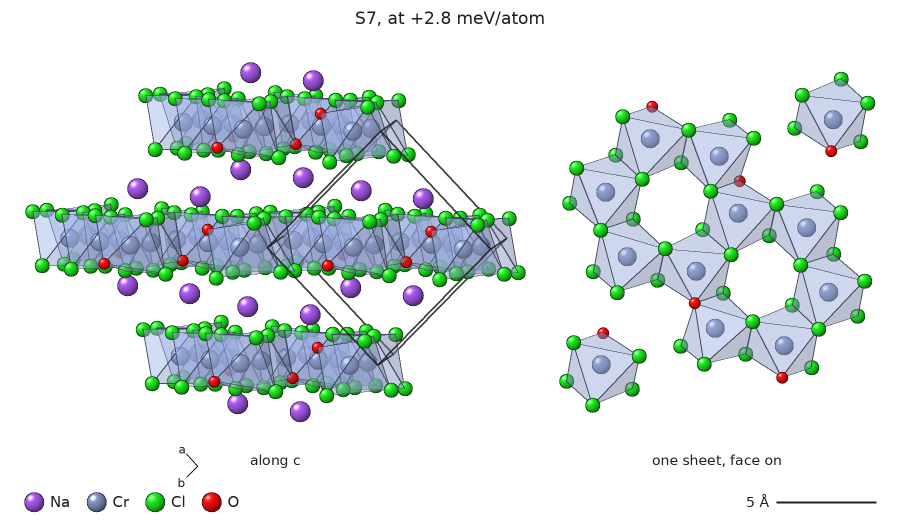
S7, at +2.8 meV/atom, seen along c (left) and as one sheet, face on (right), with its conventional cell outlined. Polyhedra are drawn round Cr, and the bonds of Na are left out.

S8, with 52 atoms in the cell that was calculated:
P-1; a 8.118, b 8.576, c 15.790, α 102.4, β 94.5, γ 91.2
Na 2i 0.531 0.105 0.869
Na 2i 0.856 0.432 0.204
Cr 2i 0.220 0.223 0.391
Cr 2i 0.067 0.063 0.723
Cr 2i 0.128 0.129 0.952
Cr 2i 0.703 0.709 0.386
Cr 2i 0.548 0.539 0.715
Cr 2i 0.622 0.617 0.947
Cl 2i 0.662 0.428 0.037
Cl 2i 0.850 0.084 0.171
Cl 2i 0.579 0.321 0.603
Cl 2i 0.015 0.241 0.633
Cl 2i 0.839 0.613 0.708
Cl 2i 0.784 0.006 0.724
Cl 2i 0.714 0.932 0.509
Cl 2i 0.789 0.564 0.491
Cl 2i 0.052 0.275 0.844
Cl 2i 0.624 0.393 0.824
Cl 2i 0.835 0.048 0.953
Cl 2i 0.935 0.163 0.389
Cl 2i 0.497 0.280 0.377
Cl 2i 0.092 0.350 0.063
Cl 2i 0.464 0.243 0.161
Cl 2i 0.654 0.892 0.292
O 2i 0.346 0.201 0.965
O 2i 0.671 0.529 0.296
Na has 5 or 6 Cl/O at 2.22–3.03 Å; Cr has 6 Cl/O at 1.84–2.46 Å.
Volume 20.57 Å³/atom. Energy +2.8 meV/atom.
By those neighbours, no two Na share an anion; the Cr polyhedra share edges with one another and form sheets. All the bonds between cations and anions together form a three-dimensional network.

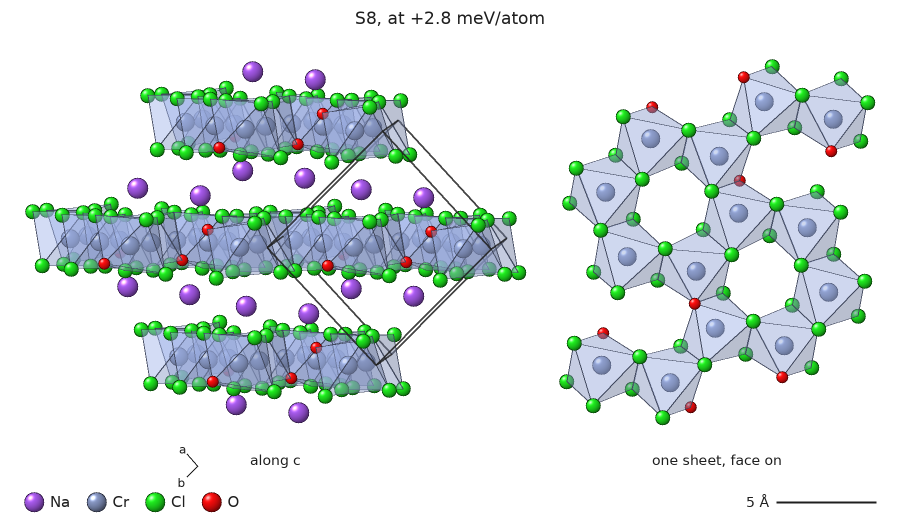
S8, at +2.8 meV/atom, seen along c (left) and as one sheet, face on (right), with its conventional cell outlined. Polyhedra are drawn round Cr, and the bonds of Na are left out.

S9, with 26 atoms in the cell that was calculated:
Cm; a 5.998, b 30.150, c 5.966, α 90.0, β 93.2, γ 90.0
Na 4b 0.086 0.832 0.432
Cr 4b 0.469 0.556 0.831
Cr 4b 0.468 0.883 0.843
Cr 4b 0.465 0.782 0.852
Cl 4b 0.654 0.723 0.072
Cl 4b 0.661 0.943 0.050
Cl 4b 0.274 0.934 0.605
Cl 4b 0.157 0.891 0.066
Cl 4b 0.778 0.889 0.614
Cl 2a 0.822 0.000 0.599
Cl 2a 0.137 0.000 0.047
Cl 4b 0.638 0.833 0.102
Cl 4b 0.773 0.771 0.621
O 4b 0.863 0.668 0.699
Na has 5 Cl/O at 2.23–2.89 Å; Cr has 6 Cl/O at 1.84–2.45 Å.
Volume 20.71 Å³/atom. Energy +2.9 meV/atom.
By those neighbours, no two Na share an anion; the Cr polyhedra share edges with one another and form sheets. All the bonds between cations and anions together form a three-dimensional network.

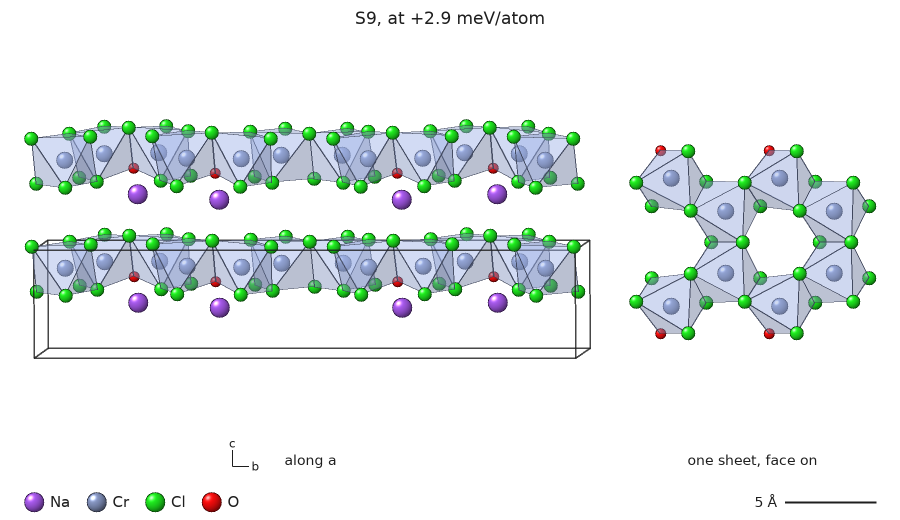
S9, at +2.9 meV/atom, seen along a (left) and as one sheet, face on (right), with its conventional cell outlined. Polyhedra are drawn round Cr, and the bonds of Na are left out.

S10, with 26 atoms in the cell that was calculated:
P1; a 5.996, b 6.002, c 15.361, α 88.8, β 78.8, γ 83.6
Na 0.091 0.415 0.322
Na 0.754 0.415 0.995
Cr 0.967 0.822 0.772
Cr 0.641 0.833 0.425
Cr 0.081 0.823 0.546
Cr 0.745 0.841 0.223
Cr 0.407 0.833 0.892
Cr 0.310 0.841 0.094
Cl 0.601 0.063 0.106
Cl 0.378 0.040 0.544
Cl 0.796 0.596 0.528
Cl 0.931 0.057 0.441
Cl 0.337 0.606 0.436
Cl 0.183 0.590 0.659
Cl 0.845 0.038 0.659
Cl 0.507 0.090 0.325
Cl 0.049 0.063 0.212
Cl 0.460 0.612 0.202
Cl 0.665 0.596 0.789
Cl 0.263 0.040 0.774
Cl 0.003 0.612 0.116
Cl 0.173 0.090 0.993
Cl 0.713 0.056 0.877
Cl 0.114 0.606 0.881
O 0.469 0.689 0.995
O 0.805 0.689 0.323
Na has 6 Cl/O at 2.24–3.00 Å; Cr has 6 Cl/O at 1.84–2.45 Å.
Volume 20.73 Å³/atom. Energy +2.9 meV/atom.
By those neighbours, no two Na share an anion; the Cr polyhedra share edges with one another and form sheets. All the bonds between cations and anions together form a three-dimensional network.

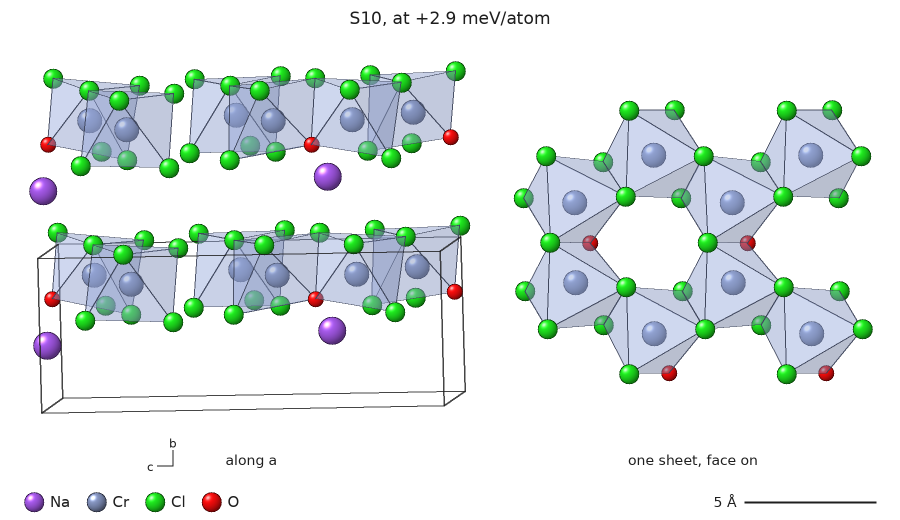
S10, at +2.9 meV/atom, seen along a (left) and as one sheet, face on (right), with its conventional cell outlined. Polyhedra are drawn round Cr, and the bonds of Na are left out.

S11, with 52 atoms in the cell that was calculated:
P1; a 6.012, b 11.872, c 15.355, α 89.5, β 78.7, γ 87.3
Na 0.700 0.786 0.337
Na 0.040 0.791 0.664
Na 0.368 0.291 0.004
Na 0.700 0.286 0.331
Cr 0.084 0.589 0.884
Cr 0.414 0.583 0.235
Cr 0.970 0.590 0.112
Cr 0.314 0.578 0.437
Cr 0.653 0.585 0.764
Cr 0.756 0.581 0.564
Cr 0.747 0.089 0.556
Cr 0.081 0.085 0.904
Cr 0.632 0.089 0.784
Cr 0.984 0.081 0.104
Cr 0.313 0.083 0.433
Cr 0.415 0.079 0.231
Cl 0.080 0.978 0.554
Cl 0.307 0.970 0.115
Cl 0.635 0.702 0.130
Cl 0.755 0.970 0.222
Cl 0.087 0.697 0.221
Cl 0.156 0.702 0.999
Cl 0.876 0.961 0.003
Cl 0.220 0.952 0.334
Cl 0.637 0.971 0.451
Cl 0.976 0.697 0.456
Cl 0.768 0.704 0.869
Cl 0.420 0.972 0.888
Cl 0.433 0.698 0.541
Cl 0.547 0.979 0.669
Cl 0.965 0.979 0.784
Cl 0.310 0.701 0.778
Cl 0.757 0.471 0.217
Cl 0.975 0.472 0.780
Cl 0.301 0.204 0.799
Cl 0.417 0.479 0.884
Cl 0.753 0.200 0.890
Cl 0.820 0.202 0.669
Cl 0.546 0.461 0.665
Cl 0.884 0.479 0.999
Cl 0.301 0.478 0.114
Cl 0.638 0.199 0.127
Cl 0.430 0.202 0.538
Cl 0.090 0.470 0.553
Cl 0.097 0.198 0.212
Cl 0.222 0.452 0.334
Cl 0.644 0.470 0.446
Cl 0.972 0.197 0.447
O 0.791 0.659 0.663
O 0.452 0.655 0.336
O 0.451 0.155 0.332
O 0.118 0.159 0.005
Na has 5 Cl/O at 2.21–2.90 Å; Cr has 6 Cl/O at 1.83–2.47 Å.
Volume 20.65 Å³/atom. Energy +2.9 meV/atom.
By those neighbours, no two Na share an anion; the Cr polyhedra share edges with one another and form sheets. All the bonds between cations and anions together form a three-dimensional network.

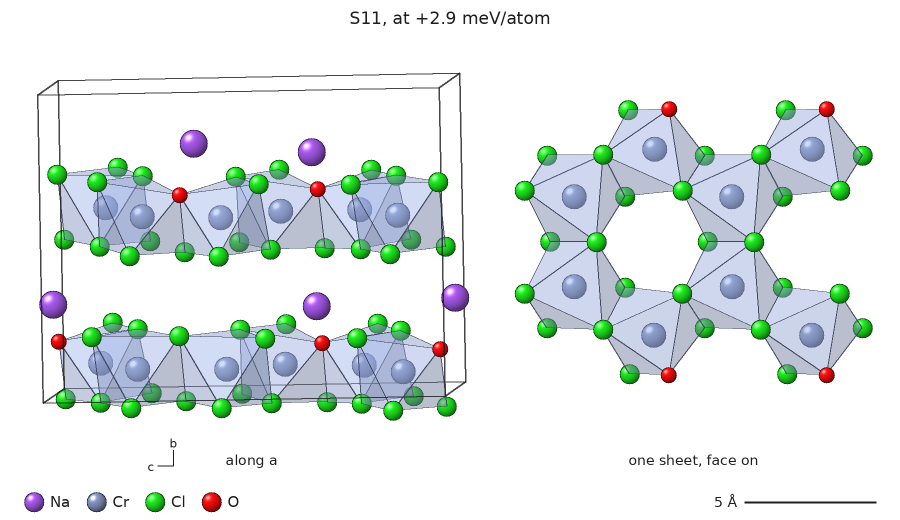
S11, at +2.9 meV/atom, seen along a (left) and as one sheet, face on (right), with its conventional cell outlined. Polyhedra are drawn round Cr, and the bonds of Na are left out.

S12, with 26 atoms in the cell that was calculated:
P1; a 6.011, b 8.256, c 11.675, α 80.6, β 89.3, γ 69.9
Na 0.701 0.355 0.800
Na 0.031 0.673 0.128
Cr 0.498 0.050 0.095
Cr 0.166 0.730 0.763
Cr 0.597 0.856 0.890
Cr 0.265 0.526 0.564
Cr 0.936 0.166 0.221
Cr 0.819 0.399 0.447
Cl 0.312 0.127 0.910
Cl 0.658 0.429 0.259
Cl 0.074 0.547 0.374
Cl 0.087 0.131 0.409
Cl 0.905 0.594 0.864
Cl 0.363 0.678 0.948
Cl 0.413 0.888 0.701
Cl 0.859 0.993 0.808
Cl 0.973 0.790 0.581
Cl 0.524 0.660 0.473
Cl 0.018 0.358 0.626
Cl 0.237 0.912 0.184
Cl 0.743 0.218 0.038
Cl 0.568 0.262 0.538
Cl 0.191 0.312 0.145
Cl 0.698 0.998 0.279
O 0.688 0.853 0.042
O 0.355 0.527 0.714
Na has 5 Cl/O at 2.21–2.89 Å; Cr has 6 Cl/O at 1.83–2.47 Å.
Volume 20.63 Å³/atom. Energy +3.0 meV/atom.
By those neighbours, no two Na share an anion; the Cr polyhedra share edges with one another and form sheets. All the bonds between cations and anions together form a three-dimensional network.

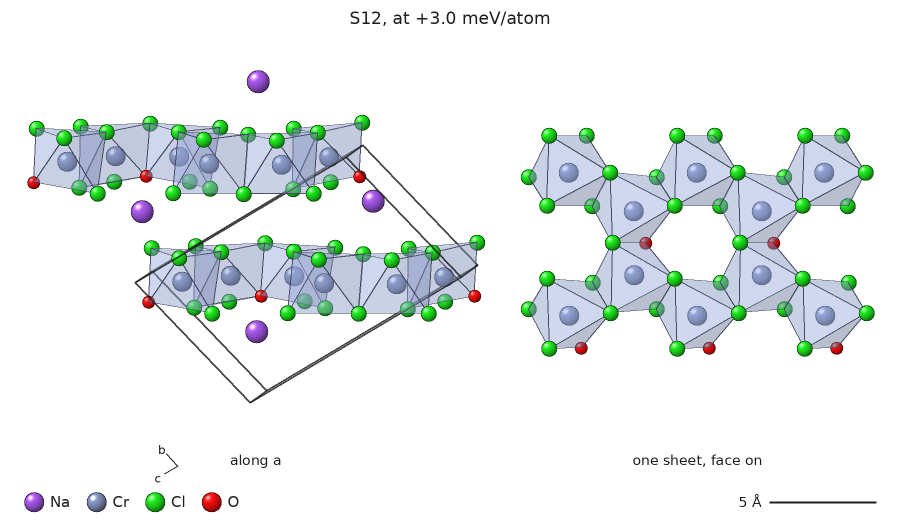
S12, at +3.0 meV/atom, seen along a (left) and as one sheet, face on (right), with its conventional cell outlined. Polyhedra are drawn round Cr, and the bonds of Na are left out.

S13, with 52 atoms in the cell that was calculated:
P-1; a 8.126, b 8.574, c 15.622, α 93.1, β 100.0, γ 91.2
Na 2i 0.595 0.170 0.631
Na 2i 0.249 0.671 0.705
Cr 2i 0.151 0.153 0.547
Cr 2i 0.975 0.973 0.889
Cr 2i 0.205 0.203 0.777
Cr 2i 0.351 0.357 0.447
Cr 2i 0.309 0.320 0.214
Cr 2i 0.491 0.485 0.888
Cl 2i 0.713 0.481 0.677
Cl 2i 0.383 0.163 0.338
Cl 2i 0.079 0.854 0.224
Cl 2i 0.766 0.998 0.330
Cl 2i 0.198 0.426 0.866
Cl 2i 0.257 0.033 0.889
Cl 2i 0.985 0.760 0.791
Cl 2i 0.952 0.178 0.991
Cl 2i 0.308 0.092 0.123
Cl 2i 0.221 0.481 0.102
Cl 2i 0.357 0.591 0.537
Cl 2i 0.142 0.928 0.453
Cl 2i 0.061 0.319 0.437
Cl 2i 0.871 0.646 0.344
Cl 2i 0.491 0.254 0.792
Cl 2i 0.464 0.682 0.991
O 2i 0.363 0.218 0.534
O 2i 0.521 0.381 0.203
Na has 5 or 6 Cl/O at 2.22–3.06 Å; Cr has 6 Cl/O at 1.83–2.47 Å.
Volume 20.57 Å³/atom. Energy +3.2 meV/atom.
By those neighbours, no two Na share an anion; the Cr polyhedra share edges with one another and form sheets. All the bonds between cations and anions together form a three-dimensional network.

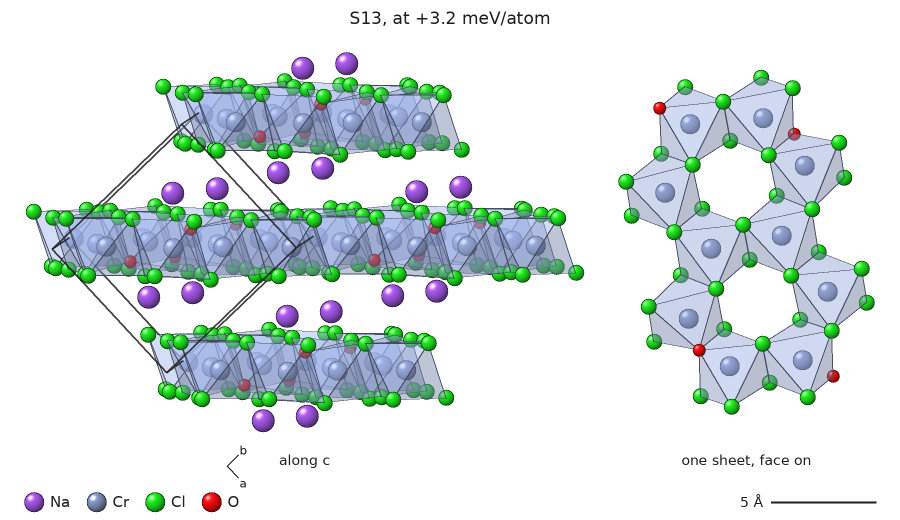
S13, at +3.2 meV/atom, seen along c (left) and as one sheet, face on (right), with its conventional cell outlined. Polyhedra are drawn round Cr, and the bonds of Na are left out.

S14, with 52 atoms in the cell that was calculated:
P-1; a 5.846, b 13.388, c 15.515, α 114.2, β 92.2, γ 102.2
Na 2i 0.233 0.310 0.760
Na 2i 0.288 0.674 0.719
Cr 2i 0.823 0.606 0.856
Cr 2i 0.195 0.276 0.526
Cr 2i 0.702 0.375 0.626
Cr 2i 0.045 0.048 0.299
Cr 2i 0.329 0.705 0.955
Cr 2i 0.484 0.932 0.182
Cl 2i 0.850 0.413 0.784
Cl 2i 0.542 0.752 0.113
Cl 2i 0.602 0.889 0.750
Cl 2i 0.294 0.893 0.034
Cl 2i 0.537 0.352 0.477
Cl 2i 0.087 0.450 0.590
Cl 2i 0.836 0.208 0.573
Cl 2i 0.672 0.567 0.699
Cl 2i 0.984 0.229 0.368
Cl 2i 0.234 0.088 0.449
Cl 2i 0.157 0.985 0.848
Cl 2i 0.869 0.130 0.767
Cl 2i 0.437 0.531 0.893
Cl 2i 0.314 0.036 0.670
Cl 2i 0.988 0.632 0.005
Cl 2i 0.691 0.773 0.909
O 2i 0.397 0.310 0.633
O 2i 0.128 0.671 0.847
Na has 5 Cl/O at 2.23–2.91 Å; Cr has 6 Cl/O at 1.84–2.47 Å.
Volume 20.62 Å³/atom. Energy +3.3 meV/atom.
By those neighbours, no two Na share an anion; the Cr polyhedra share edges with one another and form sheets. All the bonds between cations and anions together form a three-dimensional network.

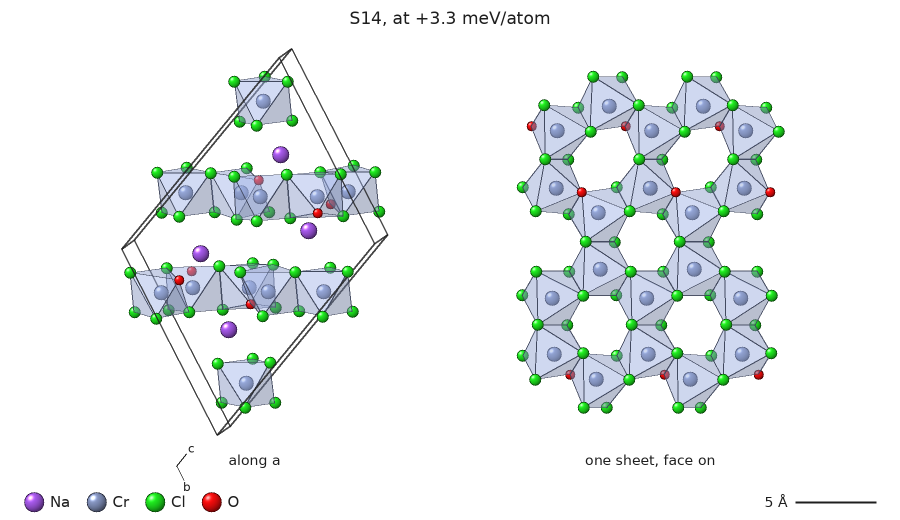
S14, at +3.3 meV/atom, seen along a (left) and as one sheet, face on (right), with its conventional cell outlined. Polyhedra are drawn round Cr, and the bonds of Na are left out.

S15, with 26 atoms in the cell that was calculated:
P1; a 5.913, b 8.270, c 11.699, α 79.4, β 89.3, γ 71.9
Na 0.050 0.766 0.690
Na 0.938 0.369 0.307
Cr 0.574 0.875 0.388
Cr 0.868 0.201 0.721
Cr 0.467 0.102 0.621
Cr 0.774 0.436 0.948
Cr 0.119 0.759 0.263
Cr 0.206 0.564 0.066
Cl 0.600 0.137 0.427
Cl 0.465 0.827 0.583
Cl 0.924 0.466 0.763
Cl 0.605 0.398 0.130
Cl 0.252 0.830 0.080
Cl 0.488 0.372 0.640
Cl 0.056 0.243 0.542
Cl 0.267 0.045 0.792
Cl 0.740 0.175 0.913
Cl 0.147 0.301 0.044
Cl 0.384 0.586 0.876
Cl 0.186 0.015 0.314
Cl 0.965 0.705 0.452
Cl 0.828 0.698 0.971
Cl 0.507 0.622 0.355
Cl 0.723 0.927 0.205
O 0.104 0.563 0.216
O 0.773 0.021 0.689
Na has 5 Cl/O at 2.23–2.99 Å; Cr has 6 Cl/O at 1.84–2.46 Å.
Volume 20.53 Å³/atom. Energy +3.3 meV/atom.
By those neighbours, no two Na share an anion; the Cr polyhedra share edges with one another and form sheets. All the bonds between cations and anions together form a three-dimensional network.

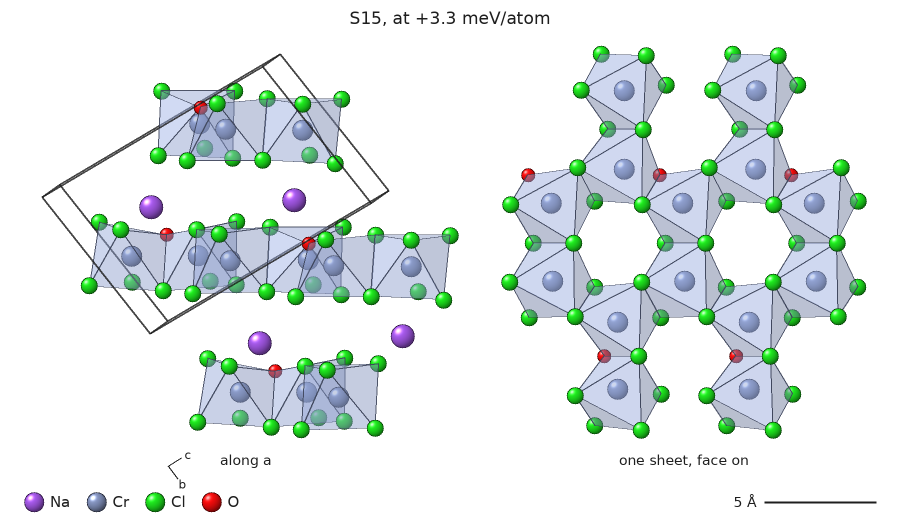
S15, at +3.3 meV/atom, seen along a (left) and as one sheet, face on (right), with its conventional cell outlined. Polyhedra are drawn round Cr, and the bonds of Na are left out.

S16, with 26 atoms in the cell that was calculated:
P-1; a 6.006, b 8.353, c 11.523, α 80.3, β 89.2, γ 70.6
Na 2i 0.649 0.386 0.297
Cr 2i 0.438 0.113 0.617
Cr 2i 0.125 0.770 0.259
Cr 2i 0.221 0.567 0.060
Cl 2i 0.707 0.850 0.579
Cl 2i 0.030 0.591 0.870
Cl 2i 0.064 0.169 0.923
Cl 2i 0.859 0.635 0.355
Cl 2i 0.322 0.721 0.449
Cl 2i 0.374 0.933 0.200
Cl 2i 0.824 0.028 0.311
Cl 2i 0.480 0.695 0.958
O 2i 0.317 0.574 0.211
Na has 5 Cl/O at 2.21–2.93 Å; Cr has 6 Cl/O at 1.83–2.47 Å.
Volume 20.66 Å³/atom. Energy +3.4 meV/atom.
By those neighbours, no two Na share an anion; the Cr polyhedra share edges with one another and form sheets. All the bonds between cations and anions together form a three-dimensional network.

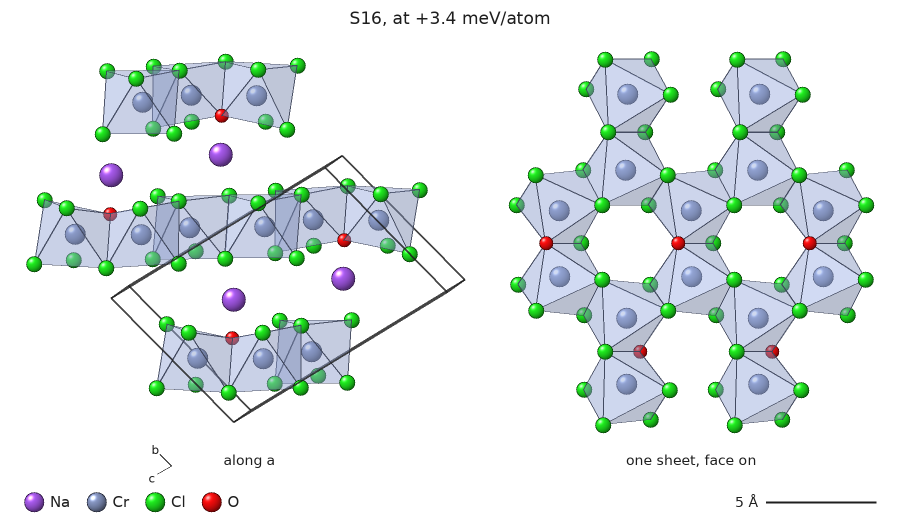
S16, at +3.4 meV/atom, seen along a (left) and as one sheet, face on (right), with its conventional cell outlined. Polyhedra are drawn round Cr, and the bonds of Na are left out.

S17, with 26 atoms in the cell that was calculated:
P-1; a 5.844, b 8.080, c 12.343, α 97.5, β 92.1, γ 111.1
Na 2i 0.431 0.262 0.326
Cr 2i 0.949 0.385 0.615
Cr 2i 0.643 0.715 0.286
Cr 2i 0.721 0.942 0.058
Cl 2i 0.037 0.335 0.429
Cl 2i 0.395 0.011 0.767
Cl 2i 0.862 0.891 0.885
Cl 2i 0.251 0.321 0.896
Cl 2i 0.048 0.895 0.357
Cl 2i 0.484 0.768 0.455
Cl 2i 0.224 0.552 0.222
Cl 2i 0.319 0.792 0.981
O 2i 0.729 0.530 0.323
Na has 6 Cl/O at 2.24–3.08 Å; Cr has 6 Cl/O at 1.84–2.47 Å.
Volume 20.65 Å³/atom. Energy +3.5 meV/atom.
By those neighbours, no two Na share an anion; the Cr polyhedra share edges with one another and form sheets. All the bonds between cations and anions together form a three-dimensional network.

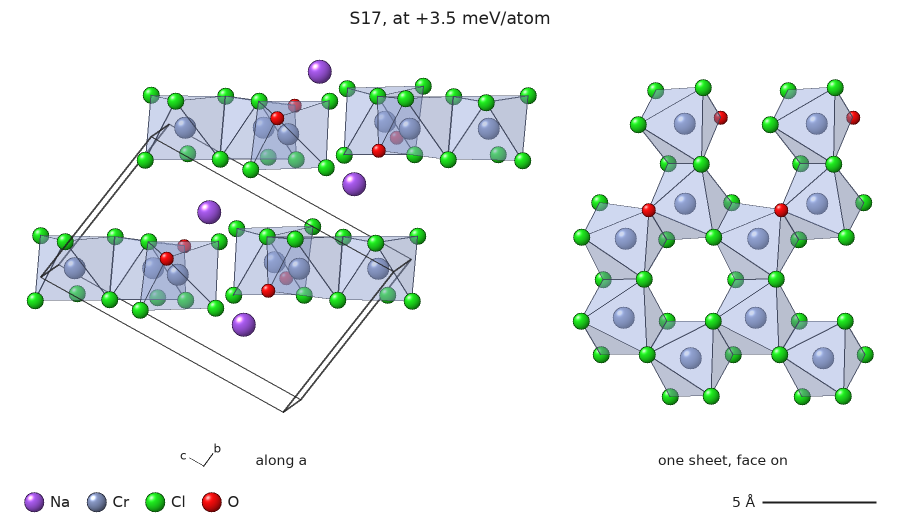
S17, at +3.5 meV/atom, seen along a (left) and as one sheet, face on (right), with its conventional cell outlined. Polyhedra are drawn round Cr, and the bonds of Na are left out.

S18, with 52 atoms in the cell that was calculated:
P-1; a 8.582, b 11.429, c 11.653, α 81.0, β 82.6, γ 72.0
Na 2i 0.268 0.020 0.359
Na 2i 0.255 0.352 0.693
Cr 2i 0.829 0.275 0.603
Cr 2i 0.343 0.441 0.275
Cr 2i 0.171 0.384 0.050
Cr 2i 0.315 0.776 0.602
Cr 2i 0.835 0.942 0.268
Cr 2i 0.679 0.894 0.068
Cl 2i 0.094 0.505 0.874
Cl 2i 0.713 0.467 0.913
Cl 2i 0.083 0.554 0.354
Cl 2i 0.892 0.824 0.453
Cl 2i 0.111 0.837 0.213
Cl 2i 0.428 0.607 0.312
Cl 2i 0.208 0.616 0.585
Cl 2i 0.231 0.289 0.239
Cl 2i 0.930 0.774 0.980
Cl 2i 0.064 0.893 0.687
Cl 2i 0.593 0.994 0.874
Cl 2i 0.212 0.947 0.917
Cl 2i 0.587 0.058 0.367
Cl 2i 0.409 0.334 0.459
Cl 2i 0.604 0.332 0.208
Cl 2i 0.415 0.276 0.955
O 2i 0.738 0.168 0.550
O 2i 0.737 0.838 0.219
Na has 6 Cl/O at 2.23–3.12 Å; Cr has 6 Cl/O at 1.85–2.47 Å.
Volume 20.57 Å³/atom. Energy +3.8 meV/atom.
By those neighbours, no two Na share an anion; the Cr polyhedra share edges with one another and form sheets. All the bonds between cations and anions together form a three-dimensional network.

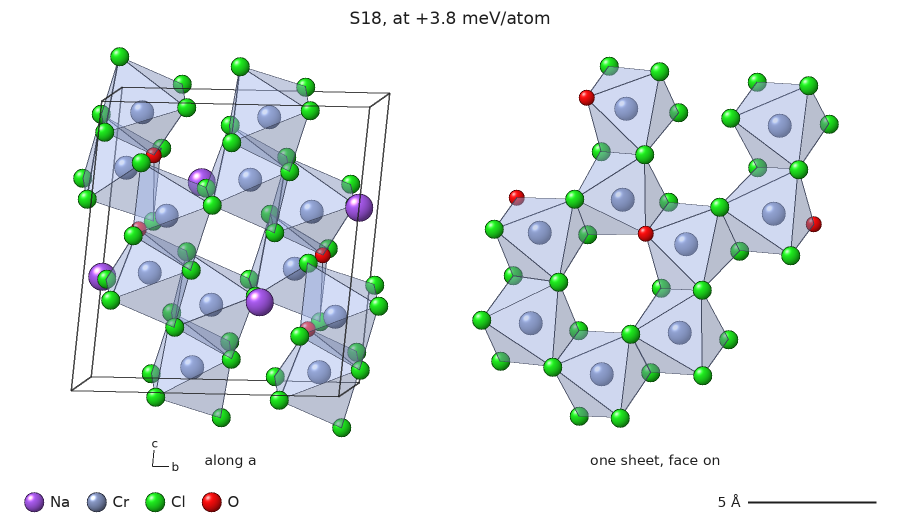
S18, at +3.8 meV/atom, seen along a (left) and as one sheet, face on (right), with its conventional cell outlined. Polyhedra are drawn round Cr, and the bonds of Na are left out.

S19, with 26 atoms in the cell that was calculated:
P1; a 5.917, b 8.254, c 11.710, α 79.6, β 89.6, γ 71.6
Na 0.282 0.591 0.159
Na 0.914 0.420 0.818
Cr 0.548 0.928 0.896
Cr 0.870 0.253 0.231
Cr 0.469 0.153 0.133
Cr 0.747 0.488 0.457
Cr 0.093 0.810 0.771
Cr 0.180 0.614 0.574
Cl 0.417 0.887 0.084
Cl 0.583 0.445 0.638
Cl 0.227 0.879 0.588
Cl 0.070 0.314 0.057
Cl 0.283 0.115 0.307
Cl 0.852 0.983 0.209
Cl 0.593 0.185 0.936
Cl 0.871 0.529 0.265
Cl 0.734 0.222 0.421
Cl 0.124 0.352 0.548
Cl 0.355 0.639 0.384
Cl 0.162 0.071 0.819
Cl 0.941 0.758 0.958
Cl 0.798 0.747 0.484
Cl 0.482 0.671 0.866
Cl 0.698 0.977 0.713
O 0.083 0.611 0.725
O 0.565 0.336 0.160
Na has 5 Cl/O at 2.24–2.94 Å; Cr has 6 Cl/O at 1.84–2.47 Å.
Volume 20.50 Å³/atom. Energy +4.0 meV/atom.
By those neighbours, no two Na share an anion; the Cr polyhedra share edges with one another and form sheets. All the bonds between cations and anions together form a three-dimensional network.

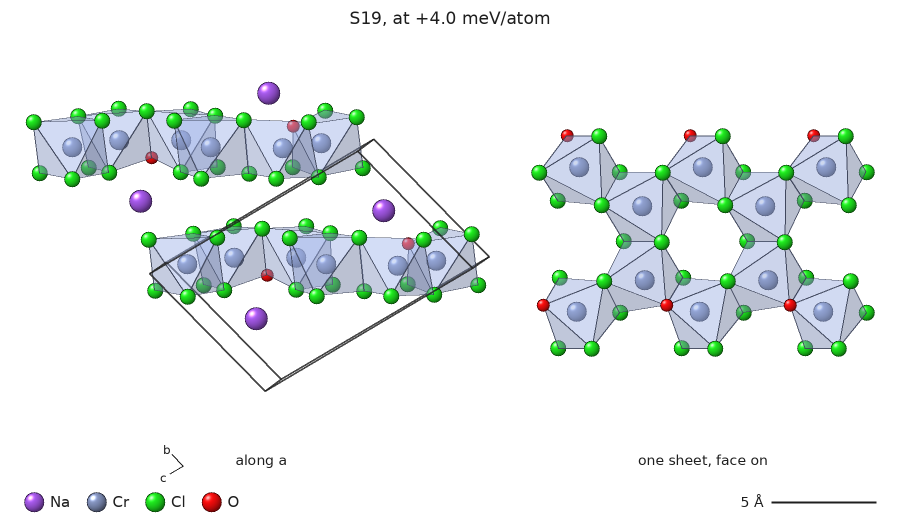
S19, at +4.0 meV/atom, seen along a (left) and as one sheet, face on (right), with its conventional cell outlined. Polyhedra are drawn round Cr, and the bonds of Na are left out.

S20, with 26 atoms in the cell that was calculated:
P1; a 5.986, b 6.952, c 13.287, α 86.8, β 81.9, γ 81.0
Na 0.119 0.299 0.901
Na 0.462 0.618 0.230
Cr 0.453 0.070 0.089
Cr 0.121 0.764 0.761
Cr 0.556 0.875 0.886
Cr 0.236 0.521 0.536
Cr 0.890 0.188 0.219
Cr 0.791 0.390 0.420
Cl 0.095 0.578 0.380
Cl 0.020 0.097 0.373
Cl 0.815 0.592 0.811
Cl 0.255 0.685 0.919
Cl 0.413 0.956 0.729
Cl 0.869 0.039 0.822
Cl 0.690 0.779 0.041
Cl 0.351 0.480 0.700
Cl 0.027 0.818 0.597
Cl 0.544 0.681 0.469
Cl 0.932 0.353 0.585
Cl 0.145 0.902 0.146
Cl 0.747 0.268 0.060
Cl 0.477 0.235 0.487
Cl 0.202 0.353 0.145
Cl 0.584 0.009 0.255
O 0.399 0.087 0.955
O 0.734 0.404 0.286
Na has 5 or 6 Cl/O at 2.21–2.97 Å; Cr has 6 Cl/O at 1.84–2.46 Å.
Volume 20.78 Å³/atom. Energy +4.4 meV/atom.

S21, with 52 atoms in the cell that was calculated:
P-1; a 8.631, b 11.318, c 11.690, α 80.6, β 83.1, γ 72.4
Na 2i 0.273 0.353 0.695
Na 2i 0.258 0.689 0.024
Cr 2i 0.821 0.944 0.267
Cr 2i 0.333 0.781 0.611
Cr 2i 0.158 0.723 0.384
Cr 2i 0.329 0.106 0.936
Cr 2i 0.829 0.611 0.937
Cr 2i 0.682 0.561 0.735
Cl 2i 0.221 0.625 0.573
Cl 2i 0.095 0.838 0.204
Cl 2i 0.727 0.127 0.578
Cl 2i 0.081 0.890 0.687
Cl 2i 0.894 0.490 0.121
Cl 2i 0.107 0.176 0.551
Cl 2i 0.427 0.943 0.643
Cl 2i 0.219 0.945 0.919
Cl 2i 0.932 0.445 0.646
Cl 2i 0.075 0.222 0.020
Cl 2i 0.595 0.667 0.543
Cl 2i 0.216 0.277 0.248
Cl 2i 0.583 0.721 0.034
Cl 2i 0.409 0.666 0.793
Cl 2i 0.593 0.998 0.874
Cl 2i 0.408 0.612 0.295
O 2i 0.732 0.836 0.215
O 2i 0.739 0.502 0.885
Na has 5 or 6 Cl/O at 2.23–2.97 Å; Cr has 6 Cl/O at 1.84–2.46 Å.
Volume 20.59 Å³/atom. Energy +4.8 meV/atom.

S22, with 26 atoms in the cell that was calculated:
P1; a 5.847, b 5.941, c 15.632, α 93.0, β 98.8, γ 93.2
Na 0.068 0.734 0.615
Na 0.756 0.731 0.951
Cr 0.971 0.140 0.240
Cr 0.642 0.149 0.563
Cr 0.050 0.151 0.463
Cr 0.727 0.142 0.795
Cr 0.421 0.131 0.126
Cr 0.323 0.135 0.896
Cl 0.531 0.356 0.017
Cl 0.368 0.920 0.464
Cl 0.757 0.406 0.468
Cl 0.306 0.370 0.571
Cl 0.182 0.369 0.350
Cl 0.845 0.923 0.344
Cl 0.855 0.367 0.684
Cl 0.539 0.913 0.673
Cl 0.048 0.908 0.796
Cl 0.435 0.395 0.802
Cl 0.652 0.364 0.232
Cl 0.278 0.911 0.226
Cl 0.983 0.354 0.905
Cl 0.230 0.894 0.006
Cl 0.736 0.903 0.128
Cl 0.111 0.353 0.134
O 0.577 0.988 0.873
O 0.897 0.001 0.541
Na has 5 Cl/O at 2.21–2.98 Å; Cr has 6 Cl/O at 1.84–2.45 Å.
Volume 20.57 Å³/atom. Energy +4.8 meV/atom.

S23, with 52 atoms in the cell that was calculated:
P1; a 8.385, b 11.602, c 11.853, α 83.1, β 70.4, γ 81.0
Na 0.287 0.201 0.357
Na 0.258 0.807 0.180
Na 0.798 0.207 0.852
Na 0.795 0.869 0.520
Cr 0.697 0.904 0.242
Cr 0.184 0.245 0.083
Cr 0.356 0.122 0.799
Cr 0.339 0.444 0.131
Cr 0.861 0.779 0.960
Cr 0.689 0.555 0.903
Cr 0.197 0.891 0.739
Cr 0.691 0.240 0.576
Cr 0.843 0.110 0.294
Cr 0.845 0.439 0.624
Cr 0.361 0.766 0.456
Cr 0.202 0.568 0.408
Cl 0.418 0.632 0.023
Cl 0.813 0.592 0.044
Cl 0.453 0.154 0.954
Cl 0.639 0.055 0.687
Cl 0.410 0.303 0.697
Cl 0.088 0.196 0.921
Cl 0.316 0.930 0.880
Cl 0.721 0.093 0.146
Cl 0.219 0.428 0.983
Cl 0.583 0.528 0.752
Cl 0.624 0.377 0.010
Cl 0.463 0.812 0.617
Cl 0.407 0.956 0.354
Cl 0.455 0.469 0.282
Cl 0.744 0.743 0.817
Cl 0.595 0.863 0.080
Cl 0.649 0.717 0.342
Cl 0.922 0.632 0.532
Cl 0.326 0.583 0.554
Cl 0.947 0.135 0.452
Cl 0.133 0.054 0.179
Cl 0.906 0.302 0.200
Cl 0.580 0.190 0.423
Cl 0.238 0.081 0.656
Cl 0.730 0.422 0.474
Cl 0.090 0.548 0.253
Cl 0.126 0.377 0.505
Cl 0.962 0.820 0.112
Cl 0.920 0.962 0.856
Cl 0.947 0.461 0.784
Cl 0.096 0.857 0.586
Cl 0.137 0.710 0.841
O 0.286 0.294 0.182
O 0.798 0.956 0.340
O 0.793 0.288 0.674
O 0.259 0.719 0.357
Na has 5 Cl/O at 2.22–2.95 Å; Cr has 6 Cl/O at 1.84–2.48 Å.
Volume 20.58 Å³/atom. Energy +4.9 meV/atom.

S24, with 52 atoms in the cell that was calculated:
P1; a 5.971, b 11.921, c 15.442, α 101.5, β 91.4, γ 93.5
Na 0.567 0.355 0.789
Na 0.591 0.079 0.170
Na 0.385 0.918 0.832
Na 0.593 0.575 0.172
Cr 0.000 0.225 0.390
Cr 0.958 0.057 0.734
Cr 0.972 0.286 0.616
Cr 0.981 0.108 0.937
Cr 0.021 0.445 0.270
Cr 0.010 0.388 0.069
Cr 0.006 0.728 0.388
Cr 0.976 0.534 0.714
Cr 0.979 0.775 0.613
Cr 0.982 0.605 0.946
Cr 0.018 0.946 0.266
Cr 0.008 0.891 0.064
Cl 0.237 0.049 0.038
Cl 0.234 0.444 0.619
Cl 0.737 0.121 0.622
Cl 0.184 0.224 0.727
Cl 0.763 0.318 0.493
Cl 0.197 0.176 0.505
Cl 0.702 0.147 0.838
Cl 0.204 0.278 0.948
Cl 0.753 0.445 0.966
Cl 0.771 0.052 0.363
Cl 0.226 0.392 0.391
Cl 0.786 0.217 0.058
Cl 0.279 0.351 0.171
Cl 0.236 0.120 0.285
Cl 0.786 0.282 0.278
Cl 0.194 0.503 0.837
Cl 0.225 0.557 0.053
Cl 0.197 0.950 0.635
Cl 0.762 0.604 0.608
Cl 0.198 0.718 0.721
Cl 0.740 0.880 0.715
Cl 0.770 0.818 0.495
Cl 0.216 0.688 0.506
Cl 0.743 0.626 0.829
Cl 0.207 0.772 0.947
Cl 0.757 0.943 0.959
Cl 0.780 0.555 0.367
Cl 0.225 0.894 0.388
Cl 0.776 0.719 0.052
Cl 0.275 0.853 0.167
Cl 0.243 0.620 0.288
Cl 0.790 0.779 0.275
O 0.875 0.463 0.168
O 0.108 0.035 0.836
O 0.825 0.392 0.696
O 0.872 0.964 0.163
Na has 5 Cl/O at 2.20–2.95 Å; Cr has 6 Cl/O at 1.83–2.47 Å.
Volume 20.66 Å³/atom. Energy +5.0 meV/atom.

S25, with 52 atoms in the cell that was calculated:
P1; a 8.595, b 11.344, c 11.678, α 80.8, β 82.7, γ 72.3
Na 0.727 0.626 0.888
Na 0.734 0.841 0.269
Na 0.221 0.461 0.221
Na 0.214 0.795 0.553
Cr 0.302 0.091 0.513
Cr 0.802 0.923 0.840
Cr 0.650 0.198 0.961
Cr 0.645 0.875 0.640
Cr 0.141 0.369 0.632
Cr 0.314 0.425 0.857
Cr 0.815 0.259 0.191
Cr 0.301 0.761 0.179
Cr 0.151 0.042 0.310
Cr 0.152 0.709 0.978
Cr 0.644 0.542 0.313
Cr 0.793 0.593 0.514
Cl 0.572 0.984 0.449
Cl 0.198 0.276 0.821
Cl 0.551 0.040 0.927
Cl 0.364 0.643 0.365
Cl 0.575 0.317 0.784
Cl 0.901 0.089 0.884
Cl 0.703 0.106 0.152
Cl 0.261 0.202 0.326
Cl 0.758 0.033 0.656
Cl 0.406 0.590 0.892
Cl 0.384 0.308 0.036
Cl 0.556 0.372 0.267
Cl 0.580 0.656 0.125
Cl 0.550 0.704 0.614
Cl 0.253 0.524 0.671
Cl 0.395 0.260 0.555
Cl 0.370 0.979 0.696
Cl 0.074 0.809 0.783
Cl 0.685 0.433 0.497
Cl 0.055 0.875 0.275
Cl 0.872 0.810 0.029
Cl 0.073 0.152 0.120
Cl 0.402 0.926 0.221
Cl 0.759 0.354 0.000
Cl 0.256 0.870 0.994
Cl 0.892 0.760 0.541
Cl 0.878 0.482 0.704
Cl 0.049 0.207 0.599
Cl 0.066 0.484 0.451
Cl 0.065 0.533 0.953
Cl 0.899 0.428 0.225
Cl 0.881 0.151 0.372
O 0.707 0.815 0.790
O 0.208 0.984 0.460
O 0.208 0.653 0.129
O 0.732 0.652 0.364
Na has 5 or 6 Cl/O at 2.23–3.10 Å (uncounted ones from 3.10); Cr has 6 Cl/O at 1.85–2.45 Å.
Volume 20.52 Å³/atom. Energy +5.3 meV/atom.

S26, with 26 atoms in the cell that was calculated:
P1; a 5.915, b 6.905, c 13.522, α 92.7, β 102.2, γ 91.7
Na 0.747 0.320 0.245
Na 0.459 0.543 0.807
Cr 0.476 0.076 0.883
Cr 0.113 0.739 0.241
Cr 0.558 0.845 0.116
Cr 0.201 0.544 0.440
Cr 0.883 0.174 0.784
Cr 0.763 0.413 0.558
Cl 0.269 0.020 0.168
Cl 0.467 0.587 0.606
Cl 0.655 0.120 0.619
Cl 0.396 0.572 0.175
Cl 0.853 0.650 0.084
Cl 0.804 0.923 0.275
Cl 0.328 0.785 0.954
Cl 0.704 0.122 0.053
Cl 0.349 0.836 0.396
Cl 0.916 0.699 0.507
Cl 0.505 0.352 0.402
Cl 0.758 0.877 0.837
Cl 0.179 0.259 0.931
Cl 0.044 0.255 0.490
Cl 0.985 0.474 0.723
Cl 0.205 0.009 0.732
O 0.641 0.270 0.838
O 0.037 0.528 0.307
Na has 5 Cl/O at 2.21–2.83 Å; Cr has 6 Cl/O at 1.84–2.48 Å.
Volume 20.73 Å³/atom. Energy +5.4 meV/atom.

S27, with 52 atoms in the cell that was calculated:
P1; a 5.954, b 12.062, c 15.391, α 89.3, β 79.4, γ 83.9
Na 0.067 0.449 0.239
Na 0.740 0.041 0.829
Na 0.263 0.963 0.166
Na 0.729 0.549 0.829
Cr 0.955 0.250 0.613
Cr 0.630 0.244 0.288
Cr 0.030 0.240 0.387
Cr 0.755 0.252 0.056
Cr 0.398 0.258 0.734
Cr 0.311 0.259 0.934
Cr 0.948 0.751 0.607
Cr 0.606 0.745 0.259
Cr 0.049 0.744 0.381
Cr 0.709 0.753 0.058
Cr 0.387 0.758 0.728
Cr 0.278 0.759 0.930
Cl 0.537 0.363 0.171
Cl 0.606 0.368 0.952
Cl 0.336 0.356 0.381
Cl 0.744 0.120 0.391
Cl 0.307 0.135 0.279
Cl 0.169 0.133 0.504
Cl 0.819 0.354 0.502
Cl 0.852 0.132 0.166
Cl 0.055 0.361 0.057
Cl 0.466 0.141 0.038
Cl 0.650 0.138 0.632
Cl 0.251 0.360 0.616
Cl 0.004 0.145 0.947
Cl 0.172 0.387 0.837
Cl 0.705 0.369 0.719
Cl 0.103 0.145 0.723
Cl 0.557 0.875 0.956
Cl 0.351 0.857 0.366
Cl 0.757 0.632 0.374
Cl 0.899 0.856 0.275
Cl 0.300 0.632 0.273
Cl 0.167 0.636 0.495
Cl 0.825 0.857 0.493
Cl 0.843 0.622 0.155
Cl 0.016 0.863 0.050
Cl 0.428 0.639 0.032
Cl 0.644 0.639 0.626
Cl 0.244 0.860 0.609
Cl 0.969 0.651 0.938
Cl 0.153 0.887 0.829
Cl 0.697 0.868 0.713
Cl 0.097 0.643 0.715
O 0.469 0.186 0.834
O 0.450 0.689 0.830
O 0.539 0.820 0.160
O 0.877 0.315 0.305
Na has 5 or 6 Cl/O at 2.20–3.08 Å (uncounted ones from 3.07); Cr has 6 Cl/O at 1.83–2.47 Å.
Volume 20.77 Å³/atom. Energy +5.5 meV/atom.

S28, with 26 atoms in the cell that was calculated:
P1; a 5.848, b 5.926, c 15.717, α 89.7, β 79.4, γ 87.5
Na 0.199 0.431 0.382
Na 0.755 0.245 0.043
Cr 0.978 0.860 0.761
Cr 0.600 0.841 0.437
Cr 0.102 0.854 0.537
Cr 0.698 0.831 0.205
Cr 0.419 0.856 0.875
Cr 0.299 0.841 0.104
Cl 0.514 0.624 0.986
Cl 0.400 0.107 0.536
Cl 0.783 0.622 0.534
Cl 0.945 0.063 0.432
Cl 0.197 0.637 0.654
Cl 0.868 0.083 0.654
Cl 0.798 0.600 0.323
Cl 0.496 0.055 0.320
Cl 0.022 0.062 0.200
Cl 0.399 0.575 0.204
Cl 0.655 0.634 0.770
Cl 0.288 0.087 0.772
Cl 0.958 0.619 0.099
Cl 0.222 0.086 0.991
Cl 0.737 0.086 0.870
Cl 0.106 0.635 0.869
O 0.557 0.985 0.124
O 0.323 0.696 0.458
Na has 5 Cl/O at 2.21–2.97 Å; Cr has 6 Cl/O at 1.84–2.45 Å.
Volume 20.57 Å³/atom. Energy +5.8 meV/atom.

S29, with 26 atoms in the cell that was calculated:
P1; a 5.839, b 6.500, c 14.365, α 91.8, β 98.1, γ 93.6
Na 0.923 0.266 0.873
Na 0.607 0.597 0.201
Cr 0.551 0.090 0.105
Cr 0.873 0.762 0.772
Cr 0.465 0.857 0.873
Cr 0.793 0.530 0.547
Cr 0.148 0.188 0.207
Cr 0.243 0.414 0.434
Cl 0.573 0.612 0.404
Cl 0.337 0.115 0.357
Cl 0.560 0.546 0.806
Cl 0.111 0.674 0.911
Cl 0.209 0.957 0.742
Cl 0.665 0.787 0.024
Cl 0.377 0.165 0.952
Cl 0.995 0.457 0.692
Cl 0.685 0.826 0.620
Cl 0.115 0.709 0.502
Cl 0.462 0.331 0.574
Cl 0.237 0.877 0.139
Cl 0.888 0.289 0.074
Cl 0.919 0.237 0.476
Cl 0.062 0.497 0.283
Cl 0.789 0.007 0.244
O 0.730 0.965 0.831
O 0.411 0.295 0.163
Na has 6 Cl/O at 2.22–2.99 Å; Cr has 6 Cl/O at 1.84–2.47 Å.
Volume 20.70 Å³/atom. Energy +6.0 meV/atom.

S30, with 52 atoms in the cell that was calculated:
P1; a 8.221, b 8.435, c 15.849, α 99.8, β 97.5, γ 90.4
Na 0.401 0.977 0.115
Na 0.111 0.536 0.879
Na 0.924 0.340 0.216
Na 0.616 0.030 0.888
Cr 0.277 0.287 0.605
Cr 0.435 0.435 0.272
Cr 0.720 0.722 0.385
Cr 0.362 0.365 0.040
Cr 0.555 0.572 0.719
Cr 0.624 0.633 0.950
Cr 0.777 0.786 0.605
Cr 0.961 0.955 0.283
Cr 0.208 0.206 0.383
Cr 0.882 0.881 0.050
Cr 0.056 0.069 0.719
Cr 0.130 0.140 0.949
Cl 0.007 0.794 0.711
Cl 0.069 0.849 0.948
Cl 0.406 0.659 0.836
Cl 0.184 0.932 0.385
Cl 0.251 0.482 0.374
Cl 0.893 0.669 0.279
Cl 0.487 0.711 0.281
Cl 0.558 0.788 0.497
Cl 0.937 0.713 0.496
Cl 0.216 0.441 0.163
Cl 0.111 0.880 0.165
Cl 0.430 0.659 0.047
Cl 0.324 0.565 0.617
Cl 0.231 0.016 0.614
Cl 0.276 0.064 0.828
Cl 0.600 0.844 0.712
Cl 0.775 0.567 0.830
Cl 0.899 0.145 0.831
Cl 0.669 0.444 0.375
Cl 0.772 0.993 0.384
Cl 0.399 0.162 0.280
Cl 0.056 0.286 0.498
Cl 0.439 0.223 0.498
Cl 0.738 0.962 0.170
Cl 0.592 0.363 0.159
Cl 0.853 0.602 0.047
Cl 0.920 0.160 0.045
Cl 0.826 0.061 0.615
Cl 0.729 0.516 0.614
Cl 0.553 0.347 0.938
Cl 0.505 0.299 0.713
Cl 0.098 0.342 0.712
O 0.319 0.146 0.028
O 0.024 0.169 0.301
O 0.690 0.848 0.972
O 0.175 0.358 0.962
Na has 5 Cl/O at 2.18–2.94 Å; Cr has 6 Cl/O at 1.84–2.51 Å.
Volume 20.64 Å³/atom. Energy +6.2 meV/atom.

S34, with 26 atoms in the cell that was calculated:
P1; a 6.050, b 6.105, c 15.132, α 81.2, β 89.0, γ 78.9
Na 0.129 0.340 0.676
Na 0.942 0.849 0.008
Cr 0.531 0.227 0.109
Cr 0.037 0.162 0.228
Cr 0.543 0.964 0.574
Cr 0.037 0.030 0.455
Cr 0.541 0.871 0.779
Cr 0.533 0.320 0.904
Cl 0.299 0.064 0.880
Cl 0.761 0.814 0.453
Cl 0.309 0.246 0.475
Cl 0.268 0.746 0.555
Cl 0.819 0.197 0.567
Cl 0.224 0.876 0.336
Cl 0.850 0.315 0.347
Cl 0.772 0.689 0.676
Cl 0.315 0.593 0.786
Cl 0.775 0.127 0.803
Cl 0.313 0.378 0.230
Cl 0.765 0.945 0.208
Cl 0.759 0.597 0.897
Cl 0.302 0.502 0.007
Cl 0.805 0.446 0.128
Cl 0.255 0.994 0.116
O 0.663 0.139 0.006
O 0.411 0.052 0.678
Na has 4 Cl/O at 2.20–2.87 Å; Cr has 6 Cl/O at 1.84–2.45 Å.
Volume 20.84 Å³/atom. Energy +6.8 meV/atom.
By those neighbours, no two Na share an anion; the Cr polyhedra share edges with one another and form a three-dimensional network. All the bonds between cations and anions together form a three-dimensional network.

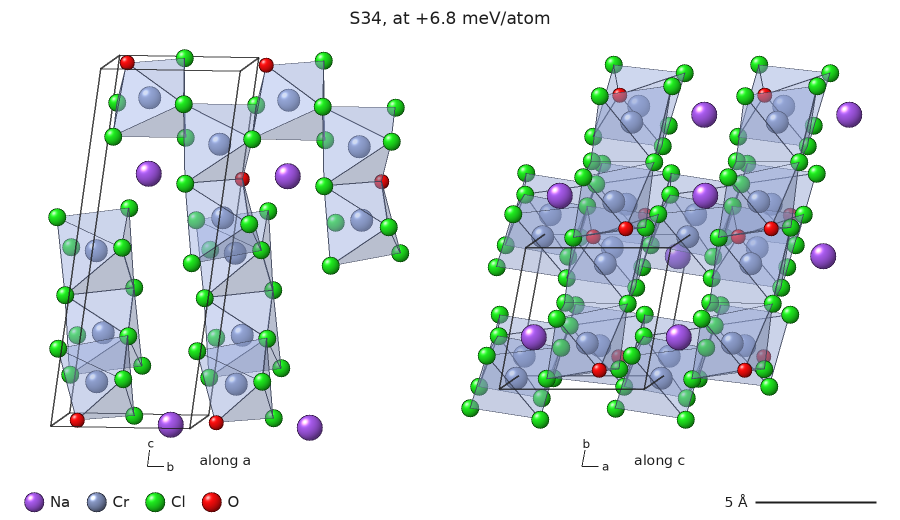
S34, at +6.8 meV/atom, seen along a (left) and along c (right), with its conventional cell outlined. Polyhedra are drawn round Cr, and the bonds of Na are left out.

The lowest state's formation energy from the elements is -1.471 eV per atom. It lies at +67.9 meV/atom against the lowest mixture of the competing phases that were tried. At 0 K in this potential, NaCr3Cl8O is unstable against decomposition into Cr2O3, CrCl3 and NaCl. In this potential, at 100, 200 and 300 K NaCr3Cl8O is unstable, and would split into Cr2O3, CrCl3 and NaCl; at 450, 600, 750 and 900 K it is unstable, and would split into Cr2O3, CrCl3 and Na3CrCl6.
